# Carrier masses and polarons: Lu3B8Sb5O24, polymorph S11

The bands are VASP's, in r²SCAN, with a Hubbard U where the polymorph has one.

The nominal charges in Lu3B8Sb5O24 are Lu +3, B +3, Sb +3 and O -2.

## Carrier masses and polarons of Lu3B8Sb5O24 (S11)

The values are those of state S11, which stands for the polymorph.

### The bands

The cell, in Å, is the one relaxed in r²SCAN+rVV10, with 40 atoms. Tensors below are in its Cartesian frame, directions in square brackets are the nearest short multiples of its vectors, within 8°, and k-points are fractions of its reciprocal vectors.

```
    8.0787    -0.0038     0.0060
    2.4894     7.6974     0.0039
    2.4699     1.8478     7.6723
```

The density was found in r²SCAN without spin–orbit coupling, in VASP, with plane waves to 500 eV on a 4×4×4 mesh. rVV10, which serves the forces, is left out.

VASP printed these iterations, with the energy, its change and the residuals:

```
       N       E                     dE             d eps       ncg     rms          rms(c)
DAV:   1    -0.543217557438E+03   -0.54322E+03   -0.73899E+00 24360   0.272E+01    0.268E+00
DAV:   2    -0.543172452149E+03    0.45105E-01   -0.13937E+00 24440   0.189E+01    0.129E+00
DAV:   3    -0.543184492308E+03   -0.12040E-01   -0.44644E-01 23632   0.121E+01    0.776E-01
DAV:   4    -0.543209380008E+03   -0.24888E-01   -0.26954E-01 23272   0.612E+00    0.629E-01
DAV:   5    -0.543228349613E+03   -0.18970E-01   -0.21205E-01 22960   0.358E+00    0.522E-01
DAV:   6    -0.543234152464E+03   -0.58029E-02   -0.74919E-02 21632   0.661E+00    0.259E-01
DAV:   7    -0.543240959456E+03   -0.68070E-02   -0.77346E-02 23656   0.237E+00    0.806E-02
DAV:   8    -0.543250201295E+03   -0.92418E-02   -0.91530E-02 22280   0.788E-01    0.133E-01
DAV:   9    -0.543251329922E+03   -0.11286E-02   -0.11643E-02 20552   0.511E-01    0.102E-01
DAV:  10    -0.543251784617E+03   -0.45469E-03   -0.47320E-03 18544   0.278E-01    0.108E-01
DAV:  11    -0.543251691972E+03    0.92645E-04   -0.62614E-04 15400   0.546E-01    0.848E-02
DAV:  12    -0.543251464384E+03    0.22759E-03   -0.12321E-03 14936   0.280E+00    0.116E-01
DAV:  13    -0.543251567589E+03   -0.10320E-03   -0.31821E-04 14208   0.803E-01    0.620E-02
DAV:  14    -0.543251658995E+03   -0.91405E-04   -0.72841E-04 13776   0.197E-01    0.504E-02
DAV:  15    -0.543251766171E+03   -0.10718E-03   -0.90727E-04 14848   0.162E-01    0.575E-02
DAV:  16    -0.543251780504E+03   -0.14333E-04   -0.10921E-04 10632   0.162E-01    0.509E-02
DAV:  17    -0.543251777403E+03    0.31010E-05   -0.65059E-05  9384   0.171E-01
   1 F= -.54325178E+03 E0= -.54325178E+03  d E =-.847494E-50
```

Transport needs the bands' slopes within a few kT of each edge, which a uniform mesh smooths over where a valley is narrow. So the levels were found on a 6×6×6 mesh. No band bends sharply enough near an edge to need a finer spacing there. The mesh has 112 distinct k-points. 9 valence and 8 conduction bands come within 1.2 eV of the edges, and BoltzTraP2 fitted each by a Fourier series that reaches 85 Å in real space. The density, the levels and the fit took 7270 s on 16 CPUs (Intel Xeon).

These are the levels in eV that VASP returned at those k-points, beginning with the nearest to either edge. V1 is the highest valence level and C1 the lowest conduction level.

| k | V3 | V2 | V1 | C1 | C2 | C3 |
| --- | --- | --- | --- | --- | --- | --- |
| (0.5, 0, 0) | 2.5779 | 2.6926 | 2.9127 | 7.1554 | 7.2942 | 7.5573 |
| (0, 0.333, 0.167) | 2.5202 | 2.6155 | 3.0206 | 7.2838 | 7.3902 | 7.5605 |
| (0, 0.5, 0) | 2.5195 | 2.6555 | 3.0200 | 7.3373 | 7.4645 | 7.6140 |
| (0.333, 0, 0) | 2.5820 | 2.6644 | 2.9325 | 7.1663 | 7.2967 | 7.5029 |
| (0, 0.333, 0) | 2.5398 | 2.6419 | 3.0116 | 7.3049 | 7.4128 | 7.5140 |
| (0, 0.167, 0.167) | 2.5643 | 2.5918 | 3.0013 | 7.2326 | 7.2862 | 7.4974 |
| (0, 0.5, 0.167) | 2.5156 | 2.6525 | 3.0013 | 7.3506 | 7.4899 | 7.6431 |
| (0.167, 0.5, 0.167) | 2.5160 | 2.6460 | 2.9966 | 7.3225 | 7.4432 | 7.6154 |
| (0.167, 0, 0) | 2.5927 | 2.6188 | 2.9620 | 7.1829 | 7.2748 | 7.4480 |
| (0.5, 0.167, 0) | 2.5774 | 2.6986 | 2.8908 | 7.1844 | 7.3334 | 7.5313 |
| (0.167, −0.333, 0) | 2.5423 | 2.6576 | 2.9902 | 7.2744 | 7.4725 | 7.5316 |
| (0, 0, 0) | 2.5888 | 2.6077 | 2.9743 | 7.1885 | 7.2490 | 7.4453 |
| (0, 0.167, 0) | 2.5705 | 2.6176 | 2.9895 | 7.2375 | 7.2883 | 7.4558 |
| (0, 0.333, 0.333) | 2.5233 | 2.5809 | 2.9883 | 7.3317 | 7.4148 | 7.6187 |
| (0.333, −0.167, 0) | 2.5679 | 2.6726 | 2.9360 | 7.1908 | 7.3503 | 7.5428 |
| (0.167, 0.333, 0.167) | 2.5268 | 2.6092 | 2.9874 | 7.2688 | 7.3603 | 7.5425 |
| (0.167, −0.167, 0) | 2.5667 | 2.6337 | 2.9867 | 7.2200 | 7.3385 | 7.4776 |
| (0.5, 0, 0.167) | 2.5857 | 2.6843 | 2.8992 | 7.1931 | 7.3243 | 7.5452 |
| (0.167, −0.167, −0.167) | 2.5626 | 2.6177 | 2.9832 | 7.2317 | 7.3457 | 7.4874 |
| (0.333, 0, 0.167) | 2.5930 | 2.6555 | 2.9119 | 7.1986 | 7.3212 | 7.5315 |
| (0.167, 0.5, 0) | 2.5443 | 2.6630 | 2.9761 | 7.3303 | 7.4291 | 7.5913 |
| (0.333, 0.167, 0) | 2.5871 | 2.6699 | 2.8985 | 7.2028 | 7.3112 | 7.4780 |
| (0.167, −0.333, 0.167) | 2.5504 | 2.6684 | 2.9755 | 7.3446 | 7.4824 | 7.5388 |
| (0.167, 0.333, 0.333) | 2.5100 | 2.5824 | 2.9746 | 7.3162 | 7.3929 | 7.6189 |
| (0.167, 0.5, 0.333) | 2.4907 | 2.6233 | 2.9743 | 7.3466 | 7.4937 | 7.7007 |
| (0.333, 0, −0.167) | 2.5841 | 2.6635 | 2.9203 | 7.2044 | 7.3414 | 7.4777 |
| (0.5, 0.167, 0.167) | 2.5865 | 2.6838 | 2.8810 | 7.2049 | 7.3389 | 7.5707 |
| (0, 0.167, 0.333) | 2.5570 | 2.5836 | 2.9714 | 7.2850 | 7.3621 | 7.5645 |
| (0.333, 0.167, 0.167) | 2.5904 | 2.6430 | 2.8968 | 7.2079 | 7.3226 | 7.5180 |
| (0.167, −0.333, −0.167) | 2.5359 | 2.6439 | 2.9703 | 7.2886 | 7.4629 | 7.5480 |
| (0.167, 0, 0.167) | 2.5912 | 2.6285 | 2.9366 | 7.2097 | 7.3252 | 7.4672 |
| (0, 0.5, 0.333) | 2.5215 | 2.6252 | 2.9634 | 7.3817 | 7.5172 | 7.6700 |
| (0, 0.333, −0.167) | 2.5628 | 2.6651 | 2.9621 | 7.4024 | 7.4599 | 7.5191 |
| (0, 0, 0.167) | 2.5988 | 2.6128 | 2.9595 | 7.2165 | 7.2948 | 7.4696 |
| (0.167, 0, −0.167) | 2.5903 | 2.6252 | 2.9539 | 7.2165 | 7.3065 | 7.4677 |
| (0.333, −0.167, −0.167) | 2.5728 | 2.6661 | 2.9190 | 7.2176 | 7.3668 | 7.5395 |
| (0.167, 0.167, 0.167) | 2.5650 | 2.6051 | 2.9539 | 7.2228 | 7.2914 | 7.4921 |
| (0.167, 0.333, 0) | 2.5650 | 2.6409 | 2.9552 | 7.2983 | 7.3765 | 7.4858 |
| (0.167, 0.167, 0) | 2.5904 | 2.6231 | 2.9431 | 7.2275 | 7.2785 | 7.4593 |
| (0.167, −0.167, 0.167) | 2.5831 | 2.6564 | 2.9494 | 7.2889 | 7.3831 | 7.4908 |
| (0, 0.5, 0.5) | 2.5316 | 2.5903 | 2.9447 | 7.3970 | 7.5246 | 7.6770 |
| (0.167, −0.167, −0.333) | 2.5590 | 2.6175 | 2.9442 | 7.2931 | 7.4111 | 7.5333 |
| (0.5, 0.167, −0.167) | 2.5799 | 2.6922 | 2.8837 | 7.2346 | 7.3834 | 7.4862 |
| (0, 0.167, −0.167) | 2.5970 | 2.6449 | 2.9404 | 7.3102 | 7.3651 | 7.4567 |
| (0, 0.333, 0.5) | 2.5448 | 2.5974 | 2.9369 | 7.3887 | 7.4902 | 7.6455 |
| (0.167, 0.167, 0.333) | 2.5559 | 2.6108 | 2.9363 | 7.2672 | 7.3833 | 7.5378 |
| (0.167, −0.333, 0.333) | 2.5510 | 2.6694 | 2.9349 | 7.3967 | 7.5370 | 7.5909 |
| (0.167, −0.333, −0.333) | 2.5468 | 2.6197 | 2.9346 | 7.3467 | 7.4854 | 7.5744 |
| (0.333, −0.167, 0.167) | 2.5853 | 2.6721 | 2.9223 | 7.2439 | 7.3880 | 7.5246 |
| (0.333, 0.5, 0.333) | 2.5180 | 2.6215 | 2.9338 | 7.3334 | 7.4808 | 7.6329 |
| (0.167, 0.5, 0.5) | 2.5168 | 2.6003 | 2.9309 | 7.3912 | 7.5338 | 7.6735 |
| (0.333, −0.333, 0) | 2.5668 | 2.6878 | 2.9078 | 7.2493 | 7.4453 | 7.5241 |
| (0.167, 0.5, −0.167) | 2.5531 | 2.6708 | 2.9275 | 7.3546 | 7.5028 | 7.6081 |
| (0.167, 0.333, 0.5) | 2.5283 | 2.5848 | 2.9268 | 7.3802 | 7.4794 | 7.6524 |
| (0.333, −0.333, 0.167) | 2.5688 | 2.6723 | 2.9261 | 7.3060 | 7.4263 | 7.5365 |
| (0.333, 0.167, 0.333) | 2.5715 | 2.6501 | 2.8788 | 7.2525 | 7.4104 | 7.5318 |
| (0.5, 0.333, 0) | 2.5775 | 2.7099 | 2.8413 | 7.2533 | 7.3852 | 7.5076 |
| (0.333, 0.5, 0.167) | 2.5415 | 2.6458 | 2.9243 | 7.3160 | 7.3994 | 7.5545 |
| (0, 0, 0.333) | 2.5913 | 2.6295 | 2.9228 | 7.2888 | 7.3947 | 7.5327 |
| (0.5, 0.167, 0.333) | 2.5956 | 2.6634 | 2.8589 | 7.2571 | 7.4169 | 7.5611 |
| (0.333, 0.167, −0.167) | 2.5814 | 2.6792 | 2.8786 | 7.2614 | 7.3593 | 7.4675 |
| (0.167, 0, −0.333) | 2.5729 | 2.6398 | 2.9170 | 7.2940 | 7.3910 | 7.5238 |
| (0.333, −0.333, 0.333) | 2.5458 | 2.6603 | 2.9160 | 7.3665 | 7.4744 | 7.5901 |
| (0, 0.333, −0.333) | 2.5703 | 2.6594 | 2.9156 | 7.4254 | 7.5487 | 7.5819 |
| (0, 0.167, 0.5) | 2.5679 | 2.6205 | 2.9153 | 7.3694 | 7.4378 | 7.5959 |
| (0.333, 0.333, 0.333) | 2.5503 | 2.6081 | 2.9143 | 7.3056 | 7.4087 | 7.5935 |
| (0.167, −0.333, 0.5) | 2.5418 | 2.6389 | 2.9140 | 7.3811 | 7.5312 | 7.6194 |
| (0.5, 0.333, 0.167) | 2.5858 | 2.6803 | 2.8529 | 7.2657 | 7.3874 | 7.5546 |
| (0.333, 0, 0.333) | 2.5950 | 2.6812 | 2.8641 | 7.2703 | 7.4053 | 7.5189 |
| (0.5, 0, 0.333) | 2.5963 | 2.6766 | 2.8598 | 7.2711 | 7.4062 | 7.5074 |
| (0.333, 0.5, 0.5) | 2.5417 | 2.6091 | 2.9071 | 7.3651 | 7.5471 | 7.6590 |
| (0.333, 0.333, 0.167) | 2.5663 | 2.6289 | 2.9063 | 7.2742 | 7.3495 | 7.5305 |
| (0.167, 0.167, −0.167) | 2.5987 | 2.6511 | 2.9055 | 7.2936 | 7.3382 | 7.4760 |
| (0.333, −0.333, −0.167) | 2.5689 | 2.6830 | 2.8809 | 7.2741 | 7.4437 | 7.5720 |
| (0.167, 0.5, −0.333) | 2.5496 | 2.6347 | 2.9043 | 7.3978 | 7.5651 | 7.6013 |
| (0.167, 0, 0.333) | 2.5929 | 2.6661 | 2.8929 | 7.2778 | 7.4330 | 7.4961 |
| (0, 0, 0.5) | 2.5780 | 2.6386 | 2.9002 | 7.3538 | 7.4247 | 7.5656 |
| (0.167, 0.167, 0.5) | 2.5607 | 2.6278 | 2.8995 | 7.3482 | 7.4411 | 7.6044 |
| (0.333, −0.167, −0.333) | 2.5796 | 2.6592 | 2.8851 | 7.2790 | 7.4547 | 7.5239 |
| (0.5, 0.5, 0.5) | 2.5716 | 2.6062 | 2.8967 | 7.3487 | 7.5514 | 7.6344 |
| (0.333, 0.333, 0) | 2.5679 | 2.6730 | 2.8715 | 7.2818 | 7.3514 | 7.4949 |
| (0.333, 0.333, 0.5) | 2.5483 | 2.6159 | 2.8965 | 7.3480 | 7.5094 | 7.5988 |
| (0.333, 0, −0.333) | 2.5859 | 2.6677 | 2.8822 | 7.2845 | 7.4394 | 7.4679 |
| (0.167, 0.333, −0.167) | 2.5857 | 2.6711 | 2.8919 | 7.3985 | 7.4112 | 7.5158 |
| (0.167, −0.167, 0.5) | 2.5835 | 2.6625 | 2.8918 | 7.3676 | 7.4601 | 7.5764 |
| (0.167, −0.167, 0.333) | 2.5975 | 2.6889 | 2.8914 | 7.3820 | 7.4484 | 7.5300 |
| (0, 0.167, −0.333) | 2.5984 | 2.6630 | 2.8906 | 7.3919 | 7.4400 | 7.5370 |
| (0.333, −0.333, 0.5) | 2.5397 | 2.6502 | 2.8876 | 7.3528 | 7.5606 | 7.5975 |
| (0.5, 0.5, 0.333) | 2.5841 | 2.6179 | 2.8827 | 7.3412 | 7.4884 | 7.5873 |
| (0.5, 0.333, 0.5) | 2.5695 | 2.6347 | 2.8803 | 7.3335 | 7.5481 | 7.5692 |
| (0.167, 0, 0.5) | 2.5887 | 2.6667 | 2.8799 | 7.3482 | 7.4215 | 7.5835 |
| (0.333, −0.167, 0.333) | 2.5963 | 2.6850 | 2.8799 | 7.3431 | 7.4515 | 7.4988 |
| (0.5, 0.333, −0.333) | 2.5807 | 2.6480 | 2.8776 | 7.3579 | 7.4399 | 7.5820 |
| (0.333, 0.5, 0) | 2.5721 | 2.6843 | 2.8768 | 7.3211 | 7.3732 | 7.5518 |
| (0.5, 0.333, 0.333) | 2.5912 | 2.6367 | 2.8678 | 7.3017 | 7.4435 | 7.6025 |
| (0.167, 0.167, −0.333) | 2.5755 | 2.6559 | 2.8760 | 7.3740 | 7.4170 | 7.5420 |
| (0.167, 0.333, −0.333) | 2.5674 | 2.6449 | 2.8748 | 7.4135 | 7.5276 | 7.5719 |
| (0.333, −0.333, −0.333) | 2.5723 | 2.6535 | 2.8713 | 7.3243 | 7.4920 | 7.5960 |
| (0.5, 0.333, −0.167) | 2.5809 | 2.6893 | 2.8543 | 7.3118 | 7.3771 | 7.5239 |
| (0.333, 0.5, −0.333) | 2.5750 | 2.6351 | 2.8638 | 7.3700 | 7.5263 | 7.6002 |
| (0.5, 0.167, −0.333) | 2.5965 | 2.6775 | 2.8624 | 7.3260 | 7.4320 | 7.4896 |
| (0.333, 0.167, 0.5) | 2.5745 | 2.6677 | 2.8622 | 7.3259 | 7.4495 | 7.5552 |
| (0.5, 0.5, 0) | 2.5788 | 2.7120 | 2.8139 | 7.3170 | 7.3458 | 7.5463 |
| (0.333, 0.167, −0.333) | 2.5851 | 2.6735 | 2.8597 | 7.3470 | 7.4078 | 7.5194 |
| (0.333, −0.167, 0.5) | 2.5809 | 2.6801 | 2.8584 | 7.3427 | 7.4907 | 7.5337 |
| (0.5, 0.5, 0.167) | 2.5847 | 2.6719 | 2.8449 | 7.3210 | 7.3947 | 7.5490 |
| (0.5, 0, 0.5) | 2.6074 | 2.6828 | 2.8293 | 7.3224 | 7.4422 | 7.4901 |
| (0.333, 0.333, −0.333) | 2.5791 | 2.6472 | 2.8557 | 7.3762 | 7.4720 | 7.5816 |
| (0.5, 0.167, 0.5) | 2.5864 | 2.6708 | 2.8470 | 7.3238 | 7.4633 | 7.5283 |
| (0.333, 0, 0.5) | 2.6031 | 2.6926 | 2.8424 | 7.3322 | 7.4280 | 7.5342 |
| (0.333, 0.5, −0.167) | 2.5826 | 2.6926 | 2.8377 | 7.3340 | 7.4465 | 7.5799 |
| (0.333, 0.333, −0.167) | 2.5784 | 2.6917 | 2.8325 | 7.3531 | 7.3723 | 7.5288 |

BoltzTraP2 returned 3.0231 eV for the valence band's top and 7.1554 eV for the conduction band's bottom. Their difference is a gap of 4.132 eV, against 4.116 eV in the run that relaxed the cell, which had rVV10 and other settings. A semilocal gap is too narrow, and a hybrid functional widens it by mixing in exact exchange. In separate runs in our DFT code, the dielectric-dependent hybrid of r²SCAN made this state's gap 1.778 eV wider than r²SCAN did, so for transport the two sides were moved that much further apart. That matters only for carriers that heat excites across it, and leaves the masses as they are.

A series can swing between its points, so 40 further k-points beside the edges were calculated and kept out of the fit:

| k | V1 calculated | V1 fitted | C1 calculated | C1 fitted |
| --- | --- | --- | --- | --- |
| (0.012, −0.005, 0.007) | 2.9743 | 2.9742 | 7.1887 | 7.1887 |
| (0.009, 0.026, −0.019) | 2.9736 | 2.9736 | 7.1910 | 7.1913 |
| (−0.032, 0.016, 0.047) | 2.9754 | 2.9753 | 7.1905 | 7.1909 |
| (−0.059, 0.068, −0.038) | 2.9754 | 2.9755 | 7.2029 | 7.2039 |
| (0.012, 0.162, 0.174) | 2.9983 | 2.9983 | 7.2320 | 7.2320 |
| (0.009, 0.193, 0.148) | 3.0064 | 3.0064 | 7.2371 | 7.2373 |
| (−0.032, 0.183, 0.214) | 3.0013 | 3.0015 | 7.2494 | 7.2486 |
| (−0.059, 0.235, 0.129) | 3.0140 | 3.0141 | 7.2495 | 7.2492 |
| (0.012, 0.329, 0.007) | 3.0109 | 3.0108 | 7.3011 | 7.3008 |
| (0.009, 0.359, −0.019) | 3.0093 | 3.0094 | 7.3220 | 7.3232 |
| (−0.032, 0.349, 0.047) | 3.0198 | 3.0199 | 7.2941 | 7.2926 |
| (−0.059, 0.401, −0.038) | 3.0132 | 3.0134 | 7.3276 | 7.3298 |
| (0.012, 0.329, 0.174) | 3.0204 | 3.0204 | 7.2816 | 7.2823 |
| (0.009, 0.359, 0.148) | 3.0219 | 3.0220 | 7.2905 | 7.2898 |
| (−0.032, 0.349, 0.214) | 3.0093 | 3.0094 | 7.3034 | 7.3023 |
| (−0.059, 0.401, 0.129) | 3.0094 | 3.0095 | 7.3099 | 7.3074 |
| (0.012, 0.495, 0.007) | 3.0199 | 3.0199 | 7.3372 | 7.3371 |
| (0.009, −0.474, −0.019) | 3.0200 | 3.0200 | 7.3346 | 7.3346 |
| (−0.032, −0.484, 0.047) | 3.0128 | 3.0129 | 7.3418 | 7.3433 |
| (−0.059, −0.432, −0.038) | 3.0155 | 3.0155 | 7.3247 | 7.3232 |
| (0.012, 0.495, 0.174) | 3.0034 | 3.0034 | 7.3479 | 7.3476 |
| (0.009, −0.474, 0.148) | 3.0016 | 3.0017 | 7.3566 | 7.3582 |
| (−0.032, −0.484, 0.214) | 2.9766 | 2.9765 | 7.3708 | 7.3708 |
| (−0.059, −0.432, 0.129) | 2.9769 | 2.9769 | 7.3739 | 7.3794 |
| (0.178, −0.005, 0.007) | 2.9606 | 2.9607 | 7.1822 | 7.1820 |
| (0.175, 0.026, −0.019) | 2.9565 | 2.9566 | 7.1842 | 7.1848 |
| (0.135, 0.016, 0.047) | 2.9606 | 2.9609 | 7.1860 | 7.1867 |
| (0.108, 0.068, −0.038) | 2.9597 | 2.9598 | 7.1997 | 7.2012 |
| (0.345, −0.005, 0.007) | 2.9307 | 2.9307 | 7.1650 | 7.1651 |
| (0.342, 0.026, −0.019) | 2.9272 | 2.9271 | 7.1676 | 7.1677 |
| (0.301, 0.016, 0.047) | 2.9333 | 2.9333 | 7.1719 | 7.1719 |
| (0.274, 0.068, −0.038) | 2.9302 | 2.9300 | 7.1844 | 7.1847 |
| (−0.488, −0.005, 0.007) | 2.9127 | 2.9127 | 7.1556 | 7.1556 |
| (−0.491, 0.026, −0.019) | 2.9122 | 2.9123 | 7.1569 | 7.1571 |
| (0.468, 0.016, 0.047) | 2.9119 | 2.9119 | 7.1589 | 7.1594 |
| (0.441, 0.068, −0.038) | 2.9082 | 2.9082 | 7.1666 | 7.1671 |
| (−0.488, 0.162, 0.007) | 2.8934 | 2.8935 | 7.1820 | 7.1822 |
| (−0.491, 0.193, −0.019) | 2.8853 | 2.8852 | 7.1950 | 7.1939 |
| (0.468, 0.183, 0.047) | 2.8839 | 2.8834 | 7.1908 | 7.1909 |
| (0.441, 0.235, −0.038) | 2.8660 | 2.8653 | 7.2228 | 7.2214 |

Over all the bands, weighted by how near each level is to its edge, the root mean square miss is 0.8 meV. The series overshoots the calculated edges by 2 meV at most.

### Valleys and band edges

A valley is a minimum of a band's distance from the gap. Minima with a barrier of under 15 meV between them count as one valley, which is placed at a point of symmetry if it holds one, and its depth is that of its lowest point. These lie within 0.3 eV of their edge. Copies are those that symmetry makes, less any that are joined in that way, and more copies or bands hold more carriers at the same energy.

| Carriers | k | Depth (eV) | Copies | Bands |
| --- | --- | --- | --- | --- |
| holes | (0, 0.5, 0) | 0.000 | 1 | 1 |
| electrons | (0.5, 0, 0) | 0.000 | 1 | 1 |
| electrons | (0, 0, 0) | 0.094 | 1 | 1 |
| electrons | (0, 0, 0) | 0.289 | 1 | 1 |

The highest valence band is 0.21 eV wide among the calculated points, and the lowest conduction band 0.27 eV.

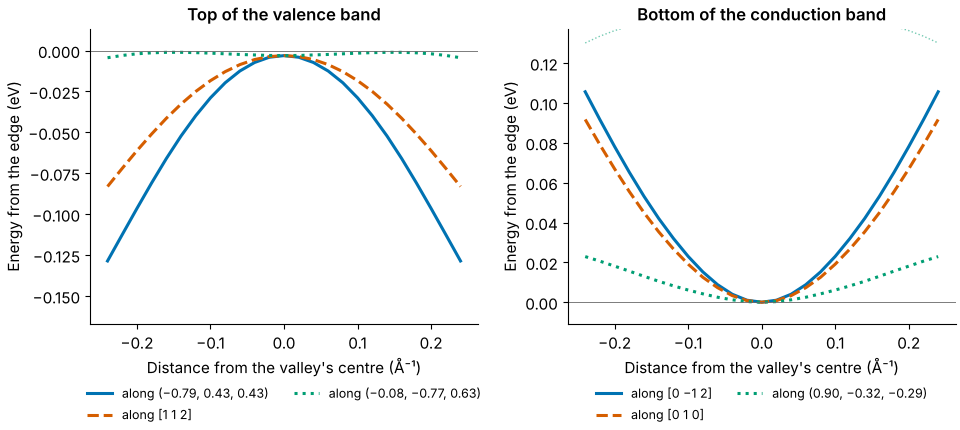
The interpolated bands of Lu3B8Sb5O24 (S11) near each edge, in r²SCAN, along the three principal axes of that side's conductivity. Thick lines are the band at the edge, and thin ones any of the next three that come into view. The two panels have their own scales.

The band at the holes' edge, in eV from that edge, through k = (0, 0.5, 0):

| Distance (Å⁻¹) | Along (−0.79, 0.43, 0.43) | Along [1 1 2] | Along (−0.08, −0.77, 0.63) |
| --- | --- | --- | --- |
| −0.24 | −0.1286 | −0.0831 | −0.0044 |
| −0.22 | −0.1125 | −0.0720 | −0.0030 |
| −0.20 | −0.0965 | −0.0612 | −0.0020 |
| −0.18 | −0.0809 | −0.0510 | −0.0014 |
| −0.16 | −0.0660 | −0.0414 | −0.0011 |
| −0.14 | −0.0522 | −0.0327 | −0.0011 |
| −0.12 | −0.0398 | −0.0250 | −0.0013 |
| −0.10 | −0.0289 | −0.0184 | −0.0016 |
| −0.08 | −0.0197 | −0.0129 | −0.0020 |
| −0.06 | −0.0125 | −0.0086 | −0.0024 |
| −0.04 | −0.0073 | −0.0055 | −0.0027 |
| −0.02 | −0.0041 | −0.0037 | −0.0030 |
| 0.00 | −0.0031 | −0.0031 | −0.0031 |
| 0.02 | −0.0041 | −0.0037 | −0.0030 |
| 0.04 | −0.0073 | −0.0055 | −0.0027 |
| 0.06 | −0.0125 | −0.0086 | −0.0024 |
| 0.08 | −0.0197 | −0.0129 | −0.0020 |
| 0.10 | −0.0289 | −0.0184 | −0.0016 |
| 0.12 | −0.0398 | −0.0250 | −0.0013 |
| 0.14 | −0.0522 | −0.0327 | −0.0011 |
| 0.16 | −0.0660 | −0.0414 | −0.0011 |
| 0.18 | −0.0809 | −0.0510 | −0.0014 |
| 0.20 | −0.0965 | −0.0612 | −0.0020 |
| 0.22 | −0.1125 | −0.0720 | −0.0030 |
| 0.24 | −0.1286 | −0.0831 | −0.0044 |

Its rise is its mean move away from the gap at ±0.04 Å⁻¹, and a parabola has m/mₑ = 3.81 eV Å² × k² over that rise. These masses are the fitted series' at this one point, and the next section's average over all the warm carriers.

| Along | Rise (meV) | Mass (mₑ) |
| --- | --- | --- |
| (−0.79, 0.43, 0.43) | 4.20 | 1.5 |
| [1 1 2] | 2.40 | 2.5 |
| (−0.08, −0.77, 0.63) | −0.40 | bends towards the gap |

The band at the electrons' edge, in eV from that edge, through k = (0.5, 0, 0):

| Distance (Å⁻¹) | Along [0 −1 2] | Along [0 1 0] | Along (0.90, −0.32, −0.29) |
| --- | --- | --- | --- |
| −0.24 | 0.1056 | 0.0917 | 0.0229 |
| −0.22 | 0.0916 | 0.0790 | 0.0206 |
| −0.20 | 0.0781 | 0.0669 | 0.0181 |
| −0.18 | 0.0652 | 0.0555 | 0.0156 |
| −0.16 | 0.0531 | 0.0449 | 0.0130 |
| −0.14 | 0.0420 | 0.0353 | 0.0105 |
| −0.12 | 0.0320 | 0.0267 | 0.0082 |
| −0.10 | 0.0230 | 0.0191 | 0.0061 |
| −0.08 | 0.0152 | 0.0125 | 0.0042 |
| −0.06 | 0.0088 | 0.0073 | 0.0025 |
| −0.04 | 0.0040 | 0.0033 | 0.0012 |
| −0.02 | 0.0010 | 0.0008 | 0.0003 |
| 0.00 | 0.0000 | 0.0000 | 0.0000 |
| 0.02 | 0.0010 | 0.0008 | 0.0003 |
| 0.04 | 0.0040 | 0.0033 | 0.0012 |
| 0.06 | 0.0088 | 0.0073 | 0.0025 |
| 0.08 | 0.0152 | 0.0125 | 0.0042 |
| 0.10 | 0.0230 | 0.0191 | 0.0061 |
| 0.12 | 0.0320 | 0.0267 | 0.0082 |
| 0.14 | 0.0420 | 0.0353 | 0.0105 |
| 0.16 | 0.0531 | 0.0449 | 0.0130 |
| 0.18 | 0.0652 | 0.0555 | 0.0156 |
| 0.20 | 0.0781 | 0.0669 | 0.0181 |
| 0.22 | 0.0916 | 0.0790 | 0.0206 |
| 0.24 | 0.1056 | 0.0917 | 0.0229 |

Its rises and masses are found in the same way.

| Along | Rise (meV) | Mass (mₑ) |
| --- | --- | --- |
| [0 −1 2] | 4.00 | 1.5 |
| [0 1 0] | 3.30 | 1.8 |
| (0.90, −0.32, −0.29) | 1.20 | 5.1 |

### Effective masses

The mass that counts for conduction averages over every valley and band that the carriers occupy. With one time τ between collisions, σ = ne²τ/m, so the calculated σ/τ and n give the tensor 1/m without any knowledge of τ.

For holes at 300 K, BoltzTraP2 returned these densities and conductivities, with σ/τ in 10¹⁶ S/(m s):

| Fermi level into the band (eV) | Holes per cm³ | xx | xy | xz | yy | yz | zz |
| --- | --- | --- | --- | --- | --- | --- | --- |
| −0.260 | 1.22×10¹⁶ | 0.0123 | −0.0023 | −0.0015 | 0.0063 | 0.0039 | 0.0075 |
| −0.240 | 2.64×10¹⁶ | 0.0266 | −0.0049 | −0.0033 | 0.0138 | 0.0084 | 0.0163 |
| −0.220 | 5.72×10¹⁶ | 0.0576 | −0.0106 | −0.0072 | 0.0298 | 0.0181 | 0.0354 |
| −0.200 | 1.24×10¹⁷ | 0.1248 | −0.0230 | −0.0157 | 0.0647 | 0.0393 | 0.0766 |
| −0.180 | 2.69×10¹⁷ | 0.2705 | −0.0498 | −0.0340 | 0.1401 | 0.0852 | 0.1661 |
| −0.160 | 5.82×10¹⁷ | 0.5861 | −0.1079 | −0.0736 | 0.3035 | 0.1846 | 0.3599 |
| −0.140 | 1.26×10¹⁸ | 1.2691 | −0.2336 | −0.1593 | 0.6572 | 0.3997 | 0.7792 |
| −0.120 | 2.73×10¹⁸ | 2.7445 | −0.5049 | −0.3443 | 1.4208 | 0.8638 | 1.6851 |
| −0.100 | 5.89×10¹⁸ | 5.9190 | −1.0885 | −0.7418 | 3.0625 | 1.8605 | 3.6342 |
| −0.080 | 1.27×10¹⁹ | 12.6924 | −2.3314 | −1.5868 | 6.5594 | 3.9783 | 7.7930 |
| −0.060 | 2.69×10¹⁹ | 26.8924 | −4.9281 | −3.3447 | 13.8633 | 8.3786 | 16.5117 |
| −0.040 | 5.63×10¹⁹ | 55.6334 | −10.1448 | −6.8463 | 28.5331 | 17.1191 | 34.1576 |

Between those rows, the 1.0×10¹⁷ holes per cm³ of a net doping of 10¹⁷ have this σ/τ, in the same unit:

```
    0.100682    -0.018532    -0.012644
   -0.018532     0.052146     0.031725
   -0.012644     0.031725     0.061818
```

Dividing by ne²/mₑ = 0.2818, also in that unit, gives 1/m in 1/mₑ:

```
    0.35729    -0.06576    -0.04487
   -0.06576     0.18505     0.11258
   -0.04487     0.11258     0.21937
```

Its principal masses are 2.4 along (0.79, −0.43, −0.43), 3.9 along [1 1 2] and 12 along (0.08, 0.77, −0.63). The conductivity mass of grains side by side is their harmonic mean, 3.94 mₑ. The Fermi level lies 0.206 eV from the edge, inside the gap, where one parabolic band of free electrons would hold 8.84×10¹⁵ per cm³. The density-of-states mass is therefore (1.00×10¹⁷/8.84×10¹⁵)^(2/3) = 5.04 mₑ.

With four different tenths of the k-points left out of the fit, though never the two at the edges, the conductivity mass is 3.943, 3.936, 3.939 and 3.949. Its largest change, 0.010 mₑ, is taken as the error from the sampling.

For electrons at 300 K, BoltzTraP2 returned these densities and conductivities, with σ/τ in 10¹⁶ S/(m s):

| Fermi level into the band (eV) | Electrons per cm³ | xx | xy | xz | yy | yz | zz |
| --- | --- | --- | --- | --- | --- | --- | --- |
| −0.250 | 1.09×10¹⁶ | 0.0038 | 0.0031 | 0.0032 | 0.0115 | −0.0012 | 0.0130 |
| −0.230 | 2.36×10¹⁶ | 0.0082 | 0.0067 | 0.0069 | 0.0250 | −0.0027 | 0.0281 |
| −0.210 | 5.12×10¹⁶ | 0.0177 | 0.0145 | 0.0149 | 0.0541 | −0.0058 | 0.0609 |
| −0.190 | 1.11×10¹⁷ | 0.0384 | 0.0314 | 0.0322 | 0.1173 | −0.0127 | 0.1321 |
| −0.170 | 2.40×10¹⁷ | 0.0831 | 0.0681 | 0.0698 | 0.2542 | −0.0275 | 0.2862 |
| −0.150 | 5.21×10¹⁷ | 0.1800 | 0.1475 | 0.1511 | 0.5506 | −0.0595 | 0.6201 |
| −0.130 | 1.13×10¹⁸ | 0.3896 | 0.3194 | 0.3272 | 1.1923 | −0.1290 | 1.3425 |
| −0.110 | 2.44×10¹⁸ | 0.8419 | 0.6905 | 0.7071 | 2.5781 | −0.2794 | 2.9026 |
| −0.090 | 5.26×10¹⁸ | 1.8126 | 1.4884 | 1.5231 | 5.5590 | −0.6043 | 6.2569 |
| −0.070 | 1.13×10¹⁹ | 3.8726 | 3.1878 | 3.2579 | 11.9158 | −1.3042 | 13.4033 |
| −0.050 | 2.39×10¹⁹ | 8.1447 | 6.7388 | 6.8682 | 25.2311 | −2.7998 | 28.3453 |
| −0.030 | 4.96×10¹⁹ | 16.6181 | 13.8847 | 14.0792 | 52.1634 | −5.9423 | 58.4674 |
| −0.010 | 9.90×10¹⁹ | 32.1687 | 27.3292 | 27.4809 | 103.3420 | −12.3092 | 115.4250 |

Between those rows, the 1.0×10¹⁷ electrons per cm³ of a net doping of 10¹⁷ have this σ/τ, in the same unit:

```
    0.034589     0.028340     0.029035
    0.028340     0.105775    -0.011431
    0.029035    -0.011431     0.119119
```

Dividing by ne²/mₑ = 0.2818, also in that unit, gives 1/m in 1/mₑ:

```
    0.12274     0.10057     0.10304
    0.10057     0.37536    -0.04057
    0.10304    -0.04057     0.42272
```

Its principal masses are 2.2 along [0 −1 2], 2.4 along [0 1 0] and 18 along (0.90, −0.32, −0.29). The conductivity mass of grains side by side is their harmonic mean, 3.26 mₑ. The Fermi level lies 0.193 eV from the edge, inside the gap, where one parabolic band of free electrons would hold 1.45×10¹⁶ per cm³. The density-of-states mass is therefore (1.00×10¹⁷/1.45×10¹⁶)^(2/3) = 3.62 mₑ.

With four different tenths of the k-points left out of the fit, though never the two at the edges, the conductivity mass is 3.262, 3.228, 3.263 and 3.267. Its largest change, 0.030 mₑ, is taken as the error from the sampling. BoltzTraP2's four fits and sums, for both carriers, took 10 s on 4 CPUs (AMD EPYC).

Hotter carriers reach further from the edge, where a band is no longer a parabola and other valleys begin:

| Carriers | T (K) | Lightest | Middle | Heaviest | Conductivity mass | Density-of-states mass |
| --- | --- | --- | --- | --- | --- | --- |
| holes | 300 | 2.40 | 3.88 | 11.5 | 3.94 | 5.04 |
| holes | 600 | 4.11 | 6.63 | 15.9 | 6.56 | 4.91 |
| holes | 900 | 6.20 | 10.1 | 21.8 | 9.79 | 4.60 |
| electrons | 300 | 2.19 | 2.44 | 18.4 | 3.26 | 3.62 |
| electrons | 600 | 2.86 | 3.32 | 23.2 | 4.33 | 4.02 |
| electrons | 900 | 3.82 | 4.42 | 26.1 | 5.70 | 4.21 |

### Polarons

A carrier in a polar crystal polarises the ions round it, and drags that cloud along. The coupling comes from the gap between the electronic permittivity ε∞ and the static one ε₀, which were calculated with the infrared response:

```
    3.790    -0.124    -0.064
   -0.124     3.787    -0.037
   -0.064    -0.037     3.868
```

```
   13.994    -0.098     1.050
   -0.098    12.792    -1.344
    1.050    -1.344    12.496
```

For long waves along x, y and z the longitudinal modes are the zeros of ε(ω), and each contributes a part of 1/ε∞ − 1/ε₀, here divided by three for the mean over the directions. The strongest are:

| Wave along | Energy (meV) | Frequency (THz) | Part of 1/ε∞ − 1/ε₀ |
| --- | --- | --- | --- |
| x | 38.9 | 9.39 | 0.0105 |
| y | 52.4 | 12.68 | 0.0090 |
| x | 51.5 | 12.46 | 0.0068 |
| x | 91.7 | 22.17 | 0.0055 |
| x | 63.2 | 15.29 | 0.0053 |
| z | 58.7 | 14.20 | 0.0052 |
| x | 172.5 | 41.72 | 0.0049 |
| x | 47.5 | 11.49 | 0.0047 |
| z | 171.4 | 41.44 | 0.0043 |
| y | 43.5 | 10.51 | 0.0038 |
| z | 151.5 | 36.62 | 0.0037 |
| z | 51.5 | 12.45 | 0.0034 |
| z | 43.5 | 10.52 | 0.0033 |
| y | 173.5 | 41.96 | 0.0031 |
| y | 62.5 | 15.12 | 0.0030 |
| z | 56.6 | 13.68 | 0.0029 |
| z | 46.5 | 11.25 | 0.0028 |
| z | 178.2 | 43.09 | 0.0023 |
| y | 151.2 | 36.55 | 0.0022 |
| y | 155.6 | 37.62 | 0.0022 |
| x | 43.3 | 10.47 | 0.0021 |
| y | 172.2 | 41.65 | 0.0021 |
| y | 38.4 | 9.30 | 0.0019 |
| y | 56.1 | 13.57 | 0.0018 |
| y | 91.4 | 22.11 | 0.0018 |
| z | 33.1 | 8.00 | 0.0017 |
| x | 27.7 | 6.71 | 0.0016 |
| y | 8.1 | 1.97 | 0.0016 |
| z | 38.5 | 9.30 | 0.0015 |
| y | 55.7 | 13.46 | 0.0015 |

All of them add up to 0.1856. They are replaced by the one phonon that a slow carrier would absorb as often, which is 45.2 meV at 300 K.

For holes, with their conductivity mass at 300 K, Fröhlich's coupling is α = (1/ε∞ − 1/ε₀) √(m Ry/ħω) = 0.1856 × √(3.94 × 13.606/0.0452) = 6.39. Feynman's model ties the carrier by a spring to a second particle that stands for the cloud, and chooses its two frequencies v and w, in units of ω, to make the energy least. At 0 K they are 5.04 and 1.76, which binds the polaron by 327 meV. At 300 K the free energy is least for 8.44 and 2.49. The length √(ħ/mω) is 6.5 Å, so the radius is 6.5 × √(3v/(2(v² − w²))) = 2.9 Å. That is under 5 Å, no more than a few bonds, so the continuum fails: its binding isn't to be believed, and its mass and mobility aren't given. Such a carrier is likely to trap itself on one site and move by hopping.

For electrons, with their conductivity mass at 300 K, Fröhlich's coupling is α = (1/ε∞ − 1/ε₀) √(m Ry/ħω) = 0.1856 × √(3.26 × 13.606/0.0452) = 5.81. Feynman's model ties the carrier by a spring to a second particle that stands for the cloud, and chooses its two frequencies v and w, in units of ω, to make the energy least. At 0 K they are 4.52 and 1.93, which binds the polaron by 292 meV. At 300 K the free energy is least for 7.70 and 2.67. The length √(ħ/mω) is 7.2 Å, so the radius is 7.2 × √(3v/(2(v² − w²))) = 3.4 Å. That is under 5 Å, no more than a few bonds, so the continuum fails: its binding isn't to be believed, and its mass and mobility aren't given. Such a carrier is likely to trap itself on one site and move by hopping.

| Carriers | T (K) | Phonon (meV) | α | v | w | Radius (Å) |
| --- | --- | --- | --- | --- | --- | --- |
| holes | 300 | 45.2 | 6.39 | 8.44 | 2.49 | 2.9 |
| holes | 600 | 49.4 | 6.11 | 11.27 | 4.92 | 2.5 |
| holes | 900 | 50.5 | 6.05 | 14.65 | 7.67 | 2.3 |
| electrons | 300 | 45.2 | 5.81 | 7.70 | 2.67 | 3.4 |
| electrons | 600 | 49.4 | 5.56 | 10.66 | 5.15 | 2.9 |
| electrons | 900 | 50.5 | 5.50 | 14.05 | 7.94 | 2.7 |

The model takes one round, parabolic band, with its mass at 300 K in every row, and one phonon, and leaves out the short-range pull of the lattice, which can trap a carrier even where the radius is large.

### The undoped crystal, and its dopants

A band holds carriers as N = 2(m kT/2πħ²)^(3/2) levels at its edge would, with m the density-of-states mass above. Heat then excites nᵢ = √(N_c N_v) exp(−E_g/2kT) of each kind. The gap is 4.132 + 1.778 = 5.910 eV, with the correction from the dielectric-dependent hybrid of r²SCAN, and is kept at its value for atoms at rest. Hybrids differ in how much exact exchange they mix in, and so in the gap. In the calculation of this polymorph's optics, HSE06 widens it by 4.931 − 4.115 = 0.816 eV. That would multiply nᵢ at 300 K by exp((1.778 − 0.816) eV/2kT), which is about 1.2×10⁸, and shows how uncertain nᵢ is.

| T (K) | N_c (per cm³) | N_v (per cm³) | E_g/2kT | nᵢ (per cm³) | Fermi level above the valence top (eV) |
| --- | --- | --- | --- | --- | --- |
| 300 | 1.73×10²⁰ | 2.84×10²⁰ | 114.31 | 5.01×10⁻³⁰ | 2.962 |
| 600 | 5.72×10²⁰ | 7.71×10²⁰ | 57.16 | 9.99×10⁻⁵ | 2.963 |
| 900 | 1.13×10²¹ | 1.29×10²¹ | 38.10 | 34000 | 2.960 |

A singly charged acceptor that kept the band's shape would hold one of its holes as a hydrogen atom does. With the mean static permittivity of 13.09, it is bound by 13.606 eV × 3.94/13.09² = 313 meV, at a radius of 0.529 Å × 13.09/3.94 = 1.8 Å. That is under 5 Å, too small for this picture, so the real level depends on the dopant and is likely to be deep.

A singly charged donor that kept the band's shape would hold one of its electrons as a hydrogen atom does. With the mean static permittivity of 13.09, it is bound by 13.606 eV × 3.26/13.09² = 259 meV, at a radius of 0.529 Å × 13.09/3.26 = 2.1 Å. That is under 5 Å, too small for this picture, so the real level depends on the dopant and is likely to be deep.

### Limits

A mass's error bar is its largest change when a tenth of the k-points is left out of the fit. That covers the sampling alone, and not the functional or the model. Spin–orbit coupling is left out of S11, though heavy elements make up much of a band edge in the run that relaxed the cell, so that side's mass is uncertain. No Boltzmann mobility is given for holes. The holes' conductivity mass is over 3 electron masses, so they would go only about an atomic spacing between collisions, and band transport doesn't describe them. No Boltzmann mobility is given for electrons. The electrons' conductivity mass is over 3 electron masses, so they would go only about an atomic spacing between collisions, and band transport doesn't describe them. Whether the crystal can be doped is a question for its defects.
